# Adsorption of small molecules: Sr6Eu3Mn2CoCl24, polymorph S943

The nominal charges in Sr6Eu3Mn2CoCl24 are Sr +2, Eu +2, Mn +2, Co +2 and Cl -1.

## Set-up

The slabs are cut from polymorph S943, as DFT relaxed it. Its indices are those of the surface energies.

The adsorption energy is E = E_both − E_slab − E_molecule, which is negative where the molecule binds. It bears on how the crystal takes to air, and on its use as a sensor or a catalyst.

The face is (010), on its best cut. It is the upper side of the (010) slab, whose other side differs and isn't searched. It is in a slab of 72 atoms whose surface cell is 9.17 by 11.16 Å at 89.7°, with one molecule in it. The sites are searched in PET-MAD, an open machine-learned potential trained on r²SCAN, with the D3 dispersion correction added. D3 alone treats Mn as Cu and Co as Cu. In each try the molecule is turned at random, lowered at a random place until it touches, and relaxed together with 4 of the slab's atoms. Those over 4 Å under the top are held. So are the magnetic atoms and their nearest neighbours, out to 1.15 times each one's shortest distance, where PET-OMat had relaxed them, since PET-MAD has no spin. Any binding to them is therefore unsure, in either direction. Water is also started split, as OH and H. A molecule counts as split if its own bonds have changed. After each try the molecule is taken away and the face relaxed again. If that lies over 0.05 eV under the clean face, the molecule has also set off a change of the face, and E_slab is the changed face's energy. A try doesn't count if it gains over 6 eV, if it only swaps an H with the slab, or if the molecule or a piece of it ends over 4.5 Å from the slab.

## The search

PET-MAD returned −360.6532 eV for the clean slab, and the following for the molecules alone.

| Molecule | Energy (eV) | Bonds (Å) |
| --- | --- | --- |
| H₂O | −15.3019 | O–H 0.96, O–H 0.96 |
| CO₂ | −24.7570 | C–O 1.16, C–O 1.16 |
| CO | −16.0395 | O–C 1.13 |
| NH₃ | −20.7768 | N–H 1.01, N–H 1.01, N–H 1.01 |

### H₂O

The contacts are the shortest distance from each of the molecule's elements to the slab, and name the molecule's atom first. The height is its mean above the face's outermost atom.

| Started | Ended | Energy (eV) | E_slab (eV) | Adsorption energy (eV) | Its bonds (Å) | Closest contacts (Å) | Height (Å) | Face's largest move (Å) | Counts |
| --- | --- | --- | --- | --- | --- | --- | --- | --- | --- |
| whole | whole | −377.6583 | −360.6532 | −1.703 | O–H 0.97, O–H 0.97 | O–Eu 2.35, H–Cl 2.36 | 1.01 | 0.05 | yes |
| whole | whole | −377.6579 | −360.6532 | −1.703 | O–H 0.97, O–H 0.97 | O–Eu 2.34, H–Cl 2.39 | 1.00 | 0.05 | yes |
| split | whole | −377.6522 | −360.6532 | −1.697 | O–H 0.97, O–H 0.97 | O–Eu 2.36, H–Cl 2.48 | 0.85 | 0.04 | yes |
| split | whole | −377.6512 | −360.6532 | −1.696 | O–H 0.97, O–H 0.97 | O–Eu 2.36, H–Cl 2.50 | 0.87 | 0.04 | yes |
| whole | whole | −377.6510 | −360.6532 | −1.696 | O–H 0.97, O–H 0.97 | O–Eu 2.36, H–Cl 2.55 | 0.88 | 0.04 | yes |
| whole | whole | −377.6451 | −360.6532 | −1.690 | O–H 0.97, O–H 0.97 | O–Eu 2.34, H–Cl 2.61 | 0.64 | 0.04 | yes |
| whole | whole | −377.6335 | −360.6532 | −1.678 | O–H 0.97, O–H 0.97 | O–Eu 2.35, H–Cl 2.51 | 0.97 | 0.04 | yes |
| whole | whole | −377.6329 | −360.6532 | −1.678 | O–H 0.97, O–H 0.97 | O–Eu 2.35, H–Cl 2.47 | 0.98 | 0.05 | yes |
| whole | whole | −377.6138 | −360.6532 | −1.659 | O–H 0.97, O–H 0.97 | O–Eu 2.36, H–Cl 2.62 | 0.67 | 0.04 | yes |
| whole | whole | −377.5997 | −360.6532 | −1.644 | O–H 0.97, O–H 0.97 | O–Eu 2.35, H–Cl 2.42 | 0.86 | 0.04 | yes |
| whole | whole | −377.5988 | −360.6532 | −1.644 | O–H 0.97, O–H 0.97 | O–Eu 2.35, H–Cl 2.40 | 0.84 | 0.04 | yes |
| whole | whole | −377.2622 | −360.6532 | −1.307 | O–H 0.97, O–H 0.97 | H–Cl 2.28, O–Eu 2.58 | −0.54 | 0.11 | yes |
| whole | whole | −376.9053 | −360.6532 | −0.950 | O–H 0.96, O–H 0.97 | O–Sr 2.60, H–Cl 2.77 | −1.00 | 0.14 | yes, though still falling |
| whole | whole | −376.8860 | −360.6532 | −0.931 | O–H 0.96, O–H 0.96 | O–Sr 2.56, H–Cl 3.00 | −1.05 | 0.08 | yes |
| split | whole | −376.8857 | −360.6532 | −0.931 | O–H 0.96, O–H 0.97 | O–Sr 2.56, H–Cl 2.94 | −1.05 | 0.08 | yes |
| whole | whole | −376.8854 | −360.6532 | −0.930 | O–H 0.96, O–H 0.97 | O–Sr 2.56, H–Cl 2.87 | −1.08 | 0.12 | yes |
| split | split | −376.3080 | −360.6532 | −0.353 | O–H 0.98 | H–Eu 1.91, O–Eu 1.99 | 0.11 | 0.40 | yes |
| whole | whole | −376.2211 | −360.6532 | −0.266 | O–H 0.96, O–H 0.96 | H–Cl 2.48, O–Cl 3.42 | 1.76 | 0.06 | yes |
| split | split | −375.8093 | −360.6532 | 0.146 | O–H 0.96 | H–Cl 1.36, O–Eu 2.03 | 0.10 | 0.41 | yes |
| split | split | −375.5055 | −360.6532 | 0.450 | O–H 0.96 | H–Cl 1.29, O–Sr 2.27 | −2.56 | 4.65 | yes |
| split | split | −375.3139 | −360.6532 | 0.641 | O–H 0.99 | H–Cl 1.37, O–Eu 2.07 | 0.37 | 0.32 | yes, though still falling |
| split | split | −375.1335 | −360.6532 | 0.822 | O–H 0.97 | H–Cl 1.34, O–Eu 2.25 | −1.28 | 3.11 | yes |
| split | split | −375.0524 | −360.6532 | 0.903 | O–H 0.97 | H–Eu 2.00, O–Eu 2.05 | 0.07 | 0.27 | yes, though still falling |
| split | split | −374.8780 | −360.6532 | 1.077 | O–H 0.96 | H–Cl 1.33, O–Eu 2.31 | −1.74 | 1.37 | yes |
| split | split | −374.8339 | −360.6532 | 1.121 | O–H 0.96 | O–Eu 2.08, H–Eu 2.13 | 0.26 | 0.33 | yes, though still falling |
| split | split | −374.5068 | −360.6532 | 1.448 | O–H 0.97 | H–Cl 1.34, O–Sr 2.30 | −0.91 | 0.82 | yes, though still falling |
| split | split | −373.1146 | −360.6532 | 2.841 | O–H 0.96 | H–Cl 1.34, O–Sr 2.12 | −0.97 | 1.50 | yes |
| split | split | −370.8849 | −360.6532 | 5.070 | O–H 1.01 | H–Cl 1.38, O–Cl 2.81 | 0.21 | 0.85 | yes, though still falling |

### CO₂

| Started | Ended | Energy (eV) | E_slab (eV) | Adsorption energy (eV) | Its bonds (Å) | Closest contacts (Å) | Height (Å) | Face's largest move (Å) | Counts |
| --- | --- | --- | --- | --- | --- | --- | --- | --- | --- |
| whole | whole | −386.9082 | −360.6532 | −1.498 | C–O 1.15, C–O 1.17 | O–Eu 2.47, C–Eu 3.40 | 1.49 | 0.04 | yes |
| whole | whole | −386.9081 | −360.6532 | −1.498 | C–O 1.15, C–O 1.17 | O–Eu 2.47, C–Eu 3.41 | 1.49 | 0.04 | yes |
| whole | whole | −386.9081 | −360.6532 | −1.498 | C–O 1.15, C–O 1.17 | O–Eu 2.47, C–Eu 3.40 | 1.50 | 0.04 | yes |
| whole | whole | −386.8930 | −360.6532 | −1.483 | C–O 1.15, C–O 1.17 | O–Eu 2.47, C–Cl 3.37 | 1.48 | 0.04 | yes |
| whole | whole | −386.7233 | −360.6532 | −1.313 | C–O 1.15, C–O 1.18 | O–Eu 2.45, C–Cl 2.95 | 1.12 | 0.04 | yes |
| whole | whole | −386.5826 | −360.6532 | −1.172 | C–O 1.16, C–O 1.17 | O–Eu 2.69, C–Cl 2.89 | −1.22 | 0.05 | yes |
| whole | whole | −386.3667 | −360.6532 | −0.956 | C–O 1.16, C–O 1.17 | O–Sr 2.64, C–Cl 3.53 | −0.18 | 0.07 | yes |
| whole | whole | −386.0734 | −360.6532 | −0.663 | C–O 1.15, C–O 1.17 | O–Sr 2.78, C–Cl 3.10 | −0.16 | 0.09 | yes |
| whole | whole | −386.0531 | −360.6532 | −0.643 | C–O 1.16, C–O 1.17 | O–Cl 3.82, C–Cl 3.95 | 2.60 | 0.04 | yes |
| whole | whole | −386.0215 | −360.6532 | −0.611 | C–O 1.16, C–O 1.17 | O–Cl 3.55, C–Cl 4.20 | 2.06 | 0.04 | yes |
| whole | whole | −385.9404 | −360.6532 | −0.530 | C–O 1.16, C–O 1.16 | C–Cl 3.23, O–Cl 3.37 | 1.88 | 0.06 | yes, though still falling |
| whole | whole | −385.9229 | −360.6532 | −0.513 | C–O 1.16, C–O 1.16 | C–Cl 3.26, O–Cl 3.38 | 2.13 | 0.04 | yes |
| whole | whole | −385.8165 | −360.6532 | −0.406 | C–O 1.16, C–O 1.17 | O–Cl 3.16, C–Cl 3.34 | 1.56 | 0.05 | yes |
| whole | whole | −385.7423 | −360.6532 | −0.332 | C–O 1.16, C–O 1.17 | C–Cl 3.02, O–Cl 3.06 | 2.23 | 0.03 | yes, though still falling |

### CO

| Started | Ended | Energy (eV) | E_slab (eV) | Adsorption energy (eV) | Its bonds (Å) | Closest contacts (Å) | Height (Å) | Face's largest move (Å) | Counts |
| --- | --- | --- | --- | --- | --- | --- | --- | --- | --- |
| whole | whole | −378.0404 | −360.6532 | −1.348 | O–C 1.15 | C–Eu 2.62, O–Eu 2.69 | 0.05 | 0.07 | yes |
| whole | whole | −378.0403 | −360.6532 | −1.348 | O–C 1.15 | C–Eu 2.63, O–Eu 2.68 | 0.05 | 0.07 | yes |
| whole | whole | −378.0218 | −360.6532 | −1.329 | O–C 1.14 | C–Eu 2.63, O–Eu 2.70 | 0.07 | 0.07 | yes |
| whole | whole | −377.7313 | −360.6532 | −1.039 | O–C 1.14 | O–Eu 2.47, C–Eu 3.54 | 1.25 | 0.06 | yes |
| whole | whole | −377.7301 | −360.6532 | −1.037 | O–C 1.14 | O–Eu 2.46, C–Eu 3.54 | 1.27 | 0.05 | yes |
| whole | whole | −377.7000 | −360.6532 | −1.007 | O–C 1.14 | O–Eu 2.47, C–Eu 3.55 | 1.26 | 0.07 | yes |
| whole | whole | −377.6999 | −360.6532 | −1.007 | O–C 1.14 | O–Eu 2.47, C–Eu 3.54 | 1.26 | 0.06 | yes |
| whole | whole | −377.5778 | −360.6532 | −0.885 | O–C 1.13 | C–Eu 2.46, O–Eu 3.56 | 1.28 | 0.06 | yes |
| whole | whole | −377.4997 | −360.6532 | −0.807 | O–C 1.13 | C–Eu 2.58, O–Cl 3.10 | 1.10 | 0.06 | yes |
| whole | whole | −377.3586 | −360.6532 | −0.666 | O–C 1.14 | O–Eu 2.66, C–Cl 3.40 | −0.79 | 0.05 | yes |
| whole | whole | −377.3003 | −360.6532 | −0.608 | O–C 1.12 | C–Sr 2.87, O–Sr 3.99 | −0.59 | 0.06 | yes |
| whole | whole | −377.1677 | −360.6532 | −0.475 | O–C 1.13 | O–Sr 2.74, C–Sr 3.87 | −0.74 | 0.04 | yes |
| whole | whole | −377.0083 | −360.6532 | −0.316 | O–C 1.13 | O–Cl 4.80, C–Cl 4.87 | 2.76 | 0.02 | no: it left the face |
| whole | whole | −376.9663 | −360.6532 | −0.274 | O–C 1.13 | O–Cl 4.80, C–Cl 5.05 | 3.61 | 0.03 | no: it left the face |

### NH₃

| Started | Ended | Energy (eV) | E_slab (eV) | Adsorption energy (eV) | Its bonds (Å) | Closest contacts (Å) | Height (Å) | Face's largest move (Å) | Counts |
| --- | --- | --- | --- | --- | --- | --- | --- | --- | --- |
| whole | whole | −383.0550 | −360.6532 | −1.625 | N–H 1.02, N–H 1.02, N–H 1.02 | N–Eu 2.42, H–Cl 2.51 | 0.92 | 0.06 | yes |
| whole | whole | −383.0549 | −360.6532 | −1.625 | N–H 1.02, N–H 1.02, N–H 1.02 | N–Eu 2.42, H–Cl 2.51 | 0.92 | 0.06 | yes |
| whole | whole | −383.0548 | −360.6532 | −1.625 | N–H 1.02, N–H 1.02, N–H 1.02 | N–Eu 2.42, H–Cl 2.49 | 0.93 | 0.05 | yes |
| whole | whole | −383.0455 | −360.6532 | −1.616 | N–H 1.02, N–H 1.02, N–H 1.02 | N–Eu 2.43, H–Cl 2.63 | 0.99 | 0.06 | yes |
| whole | whole | −383.0033 | −360.6532 | −1.573 | N–H 1.01, N–H 1.02, N–H 1.02 | N–Eu 2.44, H–Cl 2.64 | 1.00 | 0.06 | yes |
| whole | whole | −383.0033 | −360.6532 | −1.573 | N–H 1.02, N–H 1.02, N–H 1.02 | N–Eu 2.44, H–Cl 2.63 | 1.00 | 0.07 | yes |
| whole | whole | −382.9976 | −360.6532 | −1.568 | N–H 1.02, N–H 1.02, N–H 1.02 | N–Eu 2.43, H–Cl 2.53 | 0.95 | 0.06 | yes |
| whole | whole | −382.9962 | −360.6532 | −1.566 | N–H 1.02, N–H 1.02, N–H 1.02 | N–Eu 2.43, H–Cl 2.54 | 0.95 | 0.05 | yes |
| whole | whole | −382.4801 | −360.6532 | −1.050 | N–H 1.01, N–H 1.01, N–H 1.01 | N–Sr 2.59, H–Cl 2.97 | −1.30 | 0.05 | yes |
| whole | whole | −382.1947 | −360.6532 | −0.765 | N–H 1.01, N–H 1.02, N–H 1.02 | N–Sr 2.67, H–Cl 2.69 | −0.97 | 0.17 | yes |
| whole | whole | −381.8271 | −360.6532 | −0.397 | N–H 1.02, N–H 1.02, N–H 1.02 | H–Cl 2.43, N–Cl 3.01 | 1.40 | 0.29 | yes, though still falling |
| whole | whole | −381.6682 | −360.6532 | −0.238 | N–H 1.02, N–H 1.02, N–H 1.02 | H–Cl 3.18, N–Cl 4.08 | 1.36 | 0.04 | yes, though still falling |
| whole | whole | −381.6586 | −360.6532 | −0.229 | N–H 1.01, N–H 1.01, N–H 1.01 | H–Cl 3.40, N–Cl 3.89 | 1.87 | 0.02 | yes |
| whole | whole | −381.1626 | −360.6532 | 0.267 | N–H 1.01, N–H 1.01, N–H 1.01 | H–Cl 2.76, N–Cl 3.10 | 2.91 | 0.10 | yes, though still falling |

For the most strongly bound try, H₂O, E = −377.6583 − (−360.6532) − (−15.3019) = −1.703 eV. The whole search took 9 minutes on a machine with 60 CPU cores.

## Result

| Molecule | PET-MAD (eV) | Closest contacts (Å) |
| --- | --- | --- |
| H₂O | −1.70 | O–Eu 2.35, H–Cl 2.36 |
| NH₃ | −1.62 | N–Eu 2.42, H–Cl 2.51 |
| CO₂ | −1.50 | O–Eu 2.47, C–Eu 3.40 |
| CO | −1.35 | C–Eu 2.62, O–Eu 2.69 |
| H₂O, split | −0.35 | H–Eu 1.91, O–Eu 1.99 |

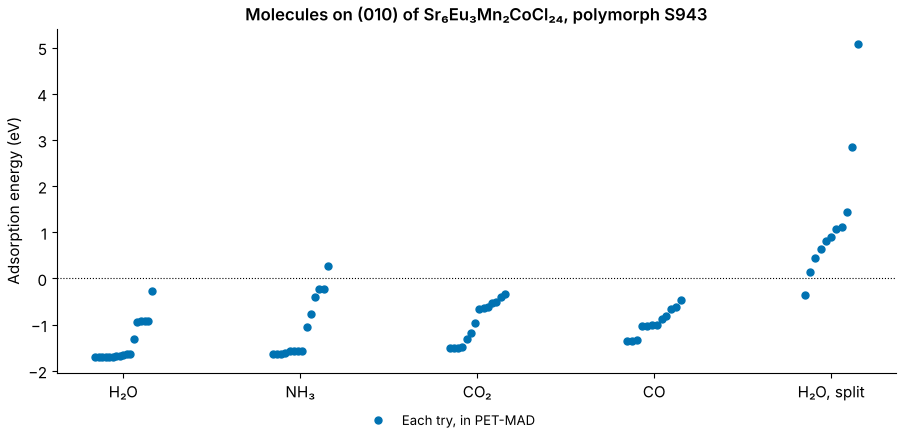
The adsorption energy at the end of each try that counts. Below zero the molecule is bound.

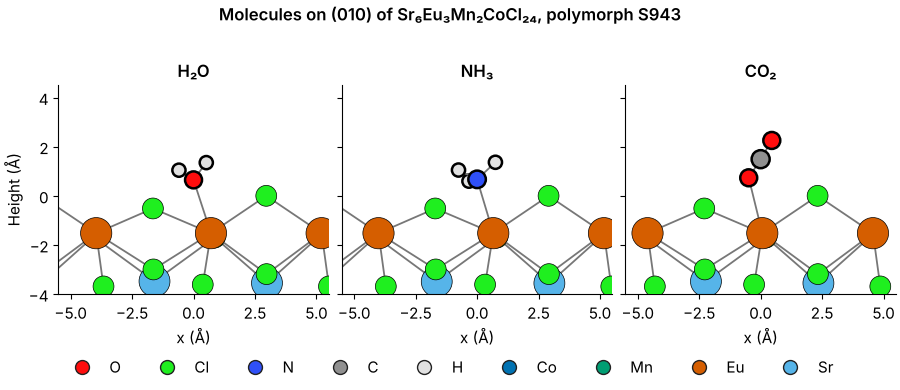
The geometries of the most strongly bound molecules in PET-MAD, seen along y, with a slice of the slab 7.2 Å deep. The molecule's atoms have heavy outlines and are drawn in front, and heights are from the face's outermost atom, which can lie outside the slice.

## Limits

These are static energies at 0 K for one molecule in each cell, with no zero-point energy or entropy. No barrier to splitting was calculated, and a search from random starts can miss the lowest site. Molecules with a spin, such as O₂, were left out, as PET-MAD has none. CO₂ was only started straight, and its lowest try stayed nearly so. Bent and bonded to the face, it might bind far more strongly. A try of CO that ended 4.8 Å from the slab still has −0.27 eV, so PET-MAD probably overbinds this molecule by about that much. No try has a value in DFT, so these have no error bar.
